# Thermoelectric transport: Yb2Os3S8O24, polymorph S4

The bands are VASP's, in r²SCAN, with a Hubbard U where the polymorph has one.

The nominal charges in Yb2Os3S8O24 are Yb +2, Os +4, S +4 and O -2.

## Thermoelectric transport in Yb2Os3S8O24 (S4)

The values are those of state S4, which stands for the polymorph. The bands, and any rates of scattering, are those of the calculation of the carriers.

### From the bands alone

The Seebeck coefficient S is the mean entropy that a carrier takes with it, over its charge. It depends on how the time between collisions changes with energy, and not on its size, so with few carriers, all of one kind, the bands nearly settle it. Rigid bands are filled to each doping. Two simple models show how much it hangs on the scattering: one time for all carriers, and a rate in proportion to the density of states, as sound waves give. σ/τ is the conductivity for each second of that one time. A mean S is tr(σS)/tr σ, in which each direction counts by its conductivity, so off-diagonal terms can put it outside the three entries shown. The second model's rate can turn the sign of S, which is that model's doing and no prediction. Where heat excites about as many carriers as the doping gives, electrons and holes cancel in S, which then hangs on the gap and on the ratio of their times.

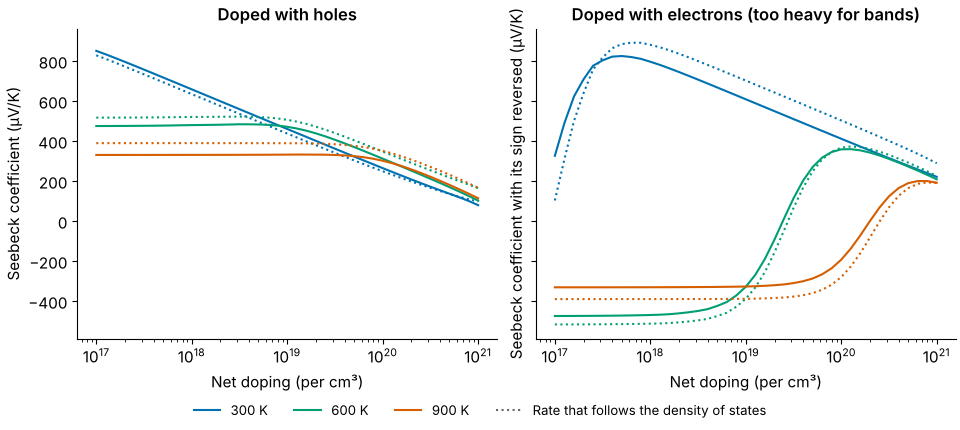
The Seebeck coefficient of Yb2Os3S8O24 (S4) from its bands alone, for grains side by side. Solid lines give every carrier the same time between collisions, and dotted ones a rate of scattering in proportion to the density of states. Where the carriers are too heavy for bands, the values are only formal.

With holes, BoltzTraP2's sums give the following, with S in μV/K:

| T (K) | Net doping per cm³ | Fermi level into the band (eV) | S xx | S yy | S zz | Mean S | Mean S in the second model | σ/τ (S/(m s)) |
| --- | --- | --- | --- | --- | --- | --- | --- | --- |
| 300 | 10¹⁷ | −0.194 | +798 | +816 | +756 | +851 | +829 | 1.08×10¹⁵ |
| 300 | 3×10¹⁷ | −0.166 | +710 | +726 | +669 | +762 | +738 | 3.15×10¹⁵ |
| 300 | 10¹⁸ | −0.135 | +607 | +623 | +566 | +658 | +635 | 1.05×10¹⁶ |
| 300 | 3×10¹⁸ | −0.106 | +512 | +528 | +472 | +564 | +540 | 3.14×10¹⁶ |
| 300 | 10¹⁹ | −0.075 | +409 | +425 | +368 | +460 | +438 | 1.04×10¹⁷ |
| 300 | 3×10¹⁹ | −0.045 | +314 | +330 | +273 | +366 | +345 | 3.13×10¹⁷ |
| 300 | 10²⁰ | −0.011 | +211 | +226 | +169 | +265 | +249 | 1.04×10¹⁸ |
| 300 | 3×10²⁰ | +0.028 | +118 | +131 | +73 | +176 | +170 | 3.11×10¹⁸ |
| 300 | 10²¹ | +0.098 | +27 | +37 | −24 | +80 | +99 | 1.10×10¹⁹ |
| 600 | 10¹⁷ | −0.223 | +379 | +444 | +320 | +475 | +517 | 6.66×10¹⁶ |
| 600 | 3×10¹⁷ | −0.223 | +381 | +445 | +323 | +476 | +518 | 6.75×10¹⁶ |
| 600 | 10¹⁸ | −0.220 | +389 | +447 | +332 | +480 | +521 | 7.10×10¹⁶ |
| 600 | 3×10¹⁸ | −0.211 | +402 | +449 | +348 | +484 | +522 | 8.22×10¹⁶ |
| 600 | 10¹⁹ | −0.185 | +408 | +433 | +360 | +471 | +506 | 1.33×10¹⁷ |
| 600 | 3×10¹⁹ | −0.138 | +356 | +370 | +312 | +411 | +444 | 3.18×10¹⁷ |
| 600 | 10²⁰ | −0.075 | +260 | +270 | +215 | +312 | +348 | 1.02×10¹⁸ |
| 600 | 3×10²⁰ | −0.009 | +163 | +173 | +117 | +216 | +258 | 3.03×10¹⁸ |
| 600 | 10²¹ | +0.090 | +52 | +56 | 0 | +103 | +165 | 9.67×10¹⁸ |
| 900 | 10¹⁷ | −0.211 | +234 | +293 | +179 | +331 | +390 | 4.79×10¹⁷ |
| 900 | 3×10¹⁷ | −0.210 | +234 | +293 | +179 | +331 | +390 | 4.80×10¹⁷ |
| 900 | 10¹⁸ | −0.210 | +235 | +293 | +180 | +331 | +390 | 4.83×10¹⁷ |
| 900 | 3×10¹⁸ | −0.208 | +237 | +294 | +182 | +331 | +390 | 4.92×10¹⁷ |
| 900 | 10¹⁹ | −0.202 | +243 | +294 | +190 | +332 | +389 | 5.24×10¹⁷ |
| 900 | 3×10¹⁹ | −0.186 | +255 | +292 | +205 | +331 | +385 | 6.30×10¹⁷ |
| 900 | 10²⁰ | −0.137 | +248 | +263 | +204 | +302 | +351 | 1.12×10¹⁸ |
| 900 | 3×10²⁰ | −0.054 | +183 | +186 | +141 | +226 | +275 | 2.82×10¹⁸ |
| 900 | 10²¹ | +0.075 | +81 | +69 | +35 | +114 | +166 | 8.52×10¹⁸ |

With four different tenths of the k-points left out of the fit, the mean S at 300 K and 10¹⁹ holes per cm³ is +460.2, +460.1, +460.4 and +460.3.

With electrons, which are too heavy for band transport, so that these are formal values, BoltzTraP2's sums give the following, with S in μV/K:

| T (K) | Net doping per cm³ | Fermi level into the band (eV) | S xx | S yy | S zz | Mean S | Mean S in the second model | σ/τ (S/(m s)) |
| --- | --- | --- | --- | --- | --- | --- | --- | --- |
| 300 | 10¹⁷ | −0.252 | −442 | −235 | −480 | −326 | −103 | 9.52×10¹³ |
| 300 | 3×10¹⁷ | −0.225 | −796 | −749 | −754 | −797 | −804 | 2.01×10¹⁴ |
| 300 | 10¹⁸ | −0.194 | −766 | −765 | −712 | −796 | −881 | 6.36×10¹⁴ |
| 300 | 3×10¹⁸ | −0.165 | −678 | −682 | −623 | −711 | −804 | 1.90×10¹⁵ |
| 300 | 10¹⁹ | −0.134 | −575 | −580 | −520 | −609 | −702 | 6.33×10¹⁵ |
| 300 | 3×10¹⁹ | −0.105 | −481 | −485 | −425 | −515 | −608 | 1.90×10¹⁶ |
| 300 | 10²⁰ | −0.074 | −377 | −382 | −321 | −412 | −503 | 6.30×10¹⁶ |
| 300 | 3×10²⁰ | −0.043 | −282 | −289 | −225 | −319 | −406 | 1.88×10¹⁷ |
| 300 | 10²¹ | −0.005 | −178 | −191 | −118 | −221 | −289 | 6.37×10¹⁷ |
| 600 | 10¹⁷ | −0.315 | +376 | +443 | +318 | +474 | +516 | 6.56×10¹⁶ |
| 600 | 3×10¹⁷ | −0.314 | +374 | +442 | +315 | +473 | +515 | 6.47×10¹⁶ |
| 600 | 10¹⁸ | −0.311 | +366 | +440 | +306 | +469 | +512 | 6.16×10¹⁶ |
| 600 | 3×10¹⁸ | −0.303 | +333 | +425 | +270 | +450 | +497 | 5.39×10¹⁶ |
| 600 | 10¹⁹ | −0.277 | +163 | +324 | +101 | +328 | +388 | 3.84×10¹⁶ |
| 600 | 3×10¹⁹ | −0.231 | −229 | −61 | −238 | −92 | −41 | 3.42×10¹⁶ |
| 600 | 10²⁰ | −0.169 | −362 | −343 | −340 | −359 | −367 | 7.50×10¹⁶ |
| 600 | 3×10²⁰ | −0.110 | −293 | −306 | −270 | −315 | −335 | 2.16×10¹⁷ |
| 600 | 10²¹ | −0.038 | −186 | −204 | −169 | −209 | −226 | 7.30×10¹⁷ |
| 900 | 10¹⁷ | −0.329 | +233 | +293 | +179 | +331 | +390 | 4.78×10¹⁷ |
| 900 | 3×10¹⁷ | −0.329 | +233 | +293 | +178 | +331 | +390 | 4.78×10¹⁷ |
| 900 | 10¹⁸ | −0.328 | +232 | +293 | +177 | +330 | +389 | 4.75×10¹⁷ |
| 900 | 3×10¹⁸ | −0.326 | +230 | +292 | +174 | +330 | +389 | 4.66×10¹⁷ |
| 900 | 10¹⁹ | −0.321 | +221 | +290 | +164 | +327 | +388 | 4.39×10¹⁷ |
| 900 | 3×10¹⁹ | −0.304 | +186 | +276 | +127 | +311 | +378 | 3.74×10¹⁷ |
| 900 | 10²⁰ | −0.257 | +21 | +170 | −30 | +192 | +279 | 2.62×10¹⁷ |
| 900 | 3×10²⁰ | −0.180 | −203 | −117 | −208 | −113 | −54 | 2.81×10¹⁷ |
| 900 | 10²¹ | −0.076 | −194 | −198 | −183 | −192 | −190 | 7.14×10¹⁷ |

With four different tenths of the k-points left out of the fit, the mean S at 300 K and 10¹⁹ electrons per cm³ is −608.8, −610.1, −608.5 and −605.9.

### Limits

The error bar on a Seebeck coefficient from the bands alone is its largest change when a tenth of the k-points is left out of the fit. That covers the sampling alone, and not the functional or the model. Along (0.80, −0.58, 0.15) and [0 1 2] the holes' mass is over 3, so their motion that way would be by hopping, and band transport's values along it aren't to be believed. U − J is 5.7 eV on Yb f, as fixed by matching HSE06's gap in this compound; 1.4 eV on Os d, as fixed by matching half of HSE06's gap in this compound. In the run that relaxed it, with no Hubbard term, the cell was a metal. The moments were started parallel, which needn't be the lowest order, with a net 4 μB, and the cell ended with 4.0. That state is kept at every temperature. That parts the two spins' edges by 87 meV for holes and 326 meV for electrons. Once heat disorders the moments both spins would count alike, which can double a band's effective density of states and add up to (k/e) ln 2 to the size of its Seebeck coefficient. Spin–orbit coupling is left out, though it's strong in the open f shell of Yb. So the moments are of spin alone, and wherever f states carry the current these values may be off by far more than their error bars. Any open shell's filling is the one in which the run settled, and wasn't compared with others. No power factor is given. Moments that heat has disordered would scatter the carriers and change their bands, which this calculation leaves out. The electrons are so heavy that they may hop, and the Seebeck coefficient of a band then doesn't apply. The bands are taken as rigid, and as they are at 0 K. Whether the crystal can be doped so far, or survives these temperatures, isn't decided here.
